# Local structure and the atoms' vibrations: Hg3Bi5Cl28, polymorph S370

The nominal charges in Hg3Bi5Cl28 are Hg +1, Bi +5 and Cl -1.

The phonons here are calculated in the learned interatomic potential that was used for the structure search.

Total scattering and X-ray absorption fine structure see distances between atoms, blurred by vibration. Neighbours tend to move together, so the blur is less than their separate motions would give. For two atoms joined by the unit vector d, the mean square relative displacement is σ² = d·U₁·d + d·U₂·d − 2⟨(d·u₁)(d·u₂)⟩, where U is an atom's own mean square displacement and the last term is summed over all the phonons with their phases.

## Polymorph S370

The phonons are the learned potential's, from a supercell of 1620 atoms and a mesh of 8×8×8 wave vectors. Distances are those of its static structure, with no thermal expansion.

### Near contacts

Each row is a set of contacts that symmetry makes equal, in the first shell of its two elements. Two elements are listed if their shortest distance is within 1.25 times the larger of their nearest-neighbour distances. A shell ends at the widest gap in their distances that begins within 1.35 times the shortest. σ² is in Å². The last column is the share of the two atoms' separate motion at 300 K that their moving together removes.

| Pair | Length (Å) | In the primitive cell | σ² at 20 K | σ² at 100 K | σ² at 200 K | σ² at 300 K | σ² at 450 K | σ² at 600 K | Correlation |
| --- | --- | --- | --- | --- | --- | --- | --- | --- | --- |
| Cl–Cl | 1.994 | 1 | 0.0017 | 0.0018 | 0.0018 | 0.0020 | 0.0025 | 0.0031 | 98% |
| Cl–Cl | 1.996 | 1 | 0.0018 | 0.0018 | 0.0019 | 0.0021 | 0.0026 | 0.0032 | 98% |
| Cl–Cl | 1.998 | 1 | 0.0018 | 0.0018 | 0.0018 | 0.0021 | 0.0025 | 0.0031 | 98% |
| Hg–Cl | 2.281 | 1 | 0.0016 | 0.0016 | 0.0019 | 0.0024 | 0.0033 | 0.0042 | 96% |
| Hg–Cl | 2.305 | 1 | 0.0017 | 0.0017 | 0.0021 | 0.0027 | 0.0036 | 0.0047 | 95% |
| Hg–Cl | 2.309 | 1 | 0.0017 | 0.0018 | 0.0021 | 0.0027 | 0.0037 | 0.0048 | 97% |
| Hg–Cl | 2.325 | 1 | 0.0018 | 0.0019 | 0.0023 | 0.0030 | 0.0042 | 0.0054 | 97% |
| Hg–Cl | 2.366 | 1 | 0.0020 | 0.0023 | 0.0032 | 0.0043 | 0.0061 | 0.0080 | 94% |
| Hg–Cl | 2.387 | 1 | 0.0023 | 0.0029 | 0.0043 | 0.0059 | 0.0086 | 0.0112 | 91% |
| Bi–Cl | 2.427 | 1 | 0.0017 | 0.0018 | 0.0022 | 0.0027 | 0.0038 | 0.0049 | 97% |
| Bi–Cl | 2.447 | 1 | 0.0018 | 0.0019 | 0.0024 | 0.0032 | 0.0044 | 0.0057 | 95% |
| Bi–Cl | 2.485 | 1 | 0.0019 | 0.0021 | 0.0028 | 0.0037 | 0.0052 | 0.0067 | 93% |
| Bi–Cl | 2.485 | 1 | 0.0020 | 0.0024 | 0.0032 | 0.0044 | 0.0062 | 0.0081 | 92% |
| Bi–Cl | 2.501 | 1 | 0.0021 | 0.0023 | 0.0031 | 0.0041 | 0.0058 | 0.0075 | 93% |
| Bi–Cl | 2.529 | 1 | 0.0022 | 0.0024 | 0.0033 | 0.0044 | 0.0063 | 0.0083 | 91% |
| Bi–Cl | 2.529 | 1 | 0.0022 | 0.0024 | 0.0032 | 0.0043 | 0.0061 | 0.0080 | 94% |
| Bi–Cl | 2.558 | 1 | 0.0024 | 0.0030 | 0.0045 | 0.0062 | 0.0090 | 0.0118 | 88% |
| Bi–Cl | 2.566 | 1 | 0.0027 | 0.0043 | 0.0071 | 0.0101 | 0.0149 | 0.0196 | 84% |
| Bi–Cl | 2.625 | 1 | 0.0030 | 0.0044 | 0.0071 | 0.0101 | 0.0148 | 0.0195 | 85% |
| Bi–Cl | 2.644 | 1 | 0.0030 | 0.0041 | 0.0065 | 0.0093 | 0.0135 | 0.0179 | 83% |
| Bi–Cl | 2.660 | 1 | 0.0032 | 0.0046 | 0.0074 | 0.0106 | 0.0156 | 0.0206 | 82% |
| Bi–Cl | 2.711 | 1 | 0.0037 | 0.0063 | 0.0109 | 0.0158 | 0.0233 | 0.0309 | 73% |
| Bi–Cl | 2.721 | 1 | 0.0040 | 0.0073 | 0.0128 | 0.0187 | 0.0276 | 0.0367 | 68% |
| Bi–Cl | 2.725 | 1 | 0.0036 | 0.0060 | 0.0103 | 0.0150 | 0.0221 | 0.0293 | 77% |
| Bi–Cl | 2.760 | 1 | 0.0038 | 0.0063 | 0.0109 | 0.0159 | 0.0235 | 0.0311 | 76% |
| Bi–Cl | 2.770 | 1 | 0.0036 | 0.0056 | 0.0095 | 0.0136 | 0.0201 | 0.0266 | 78% |
| Bi–Cl | 2.780 | 1 | 0.0038 | 0.0059 | 0.0101 | 0.0147 | 0.0216 | 0.0287 | 76% |
| Bi–Cl | 2.798 | 1 | 0.0044 | 0.0084 | 0.0151 | 0.0221 | 0.0328 | 0.0435 | 69% |
| Bi–Cl | 2.869 | 1 | 0.0042 | 0.0068 | 0.0117 | 0.0170 | 0.0252 | 0.0334 | 70% |
| Bi–Cl | 2.886 | 1 | 0.0044 | 0.0077 | 0.0135 | 0.0198 | 0.0293 | 0.0389 | 70% |
| Bi–Cl | 3.011 | 1 | 0.0041 | 0.0063 | 0.0107 | 0.0155 | 0.0229 | 0.0304 | 70% |
| Bi–Cl | 3.030 | 1 | 0.0047 | 0.0084 | 0.0150 | 0.0219 | 0.0325 | 0.0432 | 64% |
| Bi–Cl | 3.030 | 1 | 0.0049 | 0.0087 | 0.0155 | 0.0228 | 0.0338 | 0.0449 | 61% |
| Bi–Cl | 3.035 | 1 | 0.0043 | 0.0066 | 0.0113 | 0.0164 | 0.0242 | 0.0320 | 76% |
| Bi–Cl | 3.048 | 1 | 0.0049 | 0.0080 | 0.0142 | 0.0208 | 0.0308 | 0.0409 | 66% |
| Bi–Cl | 3.100 | 1 | 0.0047 | 0.0080 | 0.0142 | 0.0208 | 0.0309 | 0.0410 | 69% |
| Bi–Cl | 3.104 | 1 | 0.0048 | 0.0082 | 0.0145 | 0.0213 | 0.0315 | 0.0419 | 63% |
| Bi–Cl | 3.114 | 1 | 0.0047 | 0.0076 | 0.0133 | 0.0193 | 0.0286 | 0.0380 | 71% |
| Bi–Cl | 3.214 | 1 | 0.0094 | 0.0268 | 0.0516 | 0.0769 | 0.1149 | 0.1531 | 15% |

Where a shell is narrow, a measurement sees its thermal σ² and the static variance of its lengths added together. By kind, and split at any gap of over 0.2 Å, these are:

| Pair | Contacts in the primitive cell | Mean length (Å) | Static variance (Å²) | Thermal σ² at 20 K (Å²) | At 300 K | Range of lengths (Å) | Range of σ² at 300 K |
| --- | --- | --- | --- | --- | --- | --- | --- |
| Cl–Cl | 3 | 1.996 | 0.0000 | 0.0018 | 0.0021 | 1.994 to 1.998 | 0.0020 to 0.0021 |
| Hg–Cl | 6 | 2.329 | 0.0013 | 0.0018 | 0.0035 | 2.281 to 2.387 | 0.0024 to 0.0059 |
| Bi–Cl | 30 | 2.772 | 0.0539 | 0.0037 | 0.0154 | 2.427 to 3.214 | 0.0027 to 0.0769 |

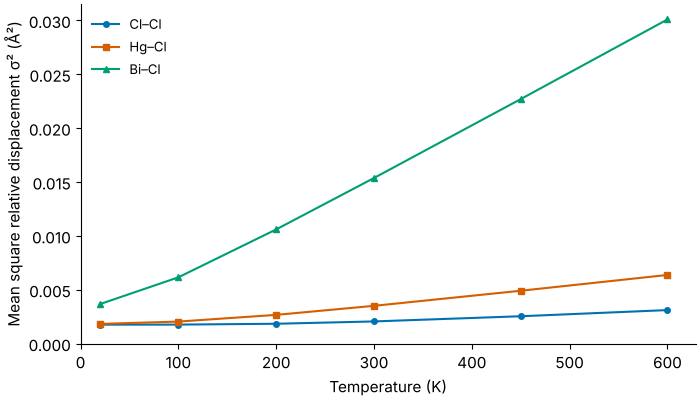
The mean σ² of each kind of near contact in S370. A stiff bond has a small value that rises slowly.

### Pair distribution

Every pair within 13.5 Å adds a Gaussian of variance σ² at its distance. With ρᵢⱼ(r) the pairs of two elements per Å and per atom, each counted from both of its atoms, ρ the atoms per Å³ and w an element's weight, G(r) = Σ wᵢ·wⱼ·ρᵢⱼ(r)/(⟨w⟩²·r) − 4πr·ρ. Here ρ = 1/28.117. For X-rays w is taken as the atomic number, and for neutrons it is the natural element's scattering length in pymatgen's table. At 300 K, in 1/Å²:

| r (Å) | X-rays | neutrons |
| --- | --- | --- |
| 1.20 | −0.54 | −0.54 |
| 1.30 | −0.58 | −0.58 |
| 1.40 | −0.63 | −0.63 |
| 1.50 | −0.67 | −0.67 |
| 1.60 | −0.72 | −0.72 |
| 1.70 | −0.76 | −0.76 |
| 1.80 | −0.80 | −0.80 |
| 1.90 | −0.83 | −0.77 |
| 2.00 | −0.68 | −0.18 |
| 2.10 | −0.92 | −0.89 |
| 2.20 | −0.81 | −0.82 |
| 2.30 | 0.21 | 0.12 |
| 2.40 | 0.25 | −0.07 |
| 2.50 | 0.67 | 0.08 |
| 2.60 | 0.24 | −0.20 |
| 2.70 | 0.07 | −0.33 |
| 2.80 | 0.02 | −0.31 |
| 2.90 | −0.01 | −0.25 |
| 3.00 | 0.00 | −0.16 |
| 3.10 | −0.11 | −0.11 |
| 3.20 | −0.33 | −0.04 |
| 3.30 | −0.47 | 0.27 |
| 3.40 | −0.40 | 0.84 |
| 3.50 | −0.23 | 1.40 |
| 3.60 | −0.06 | 1.56 |
| 3.70 | 0.08 | 1.34 |
| 3.80 | 0.20 | 0.97 |
| 3.90 | 0.30 | 0.61 |
| 4.00 | 0.50 | 0.29 |
| 4.10 | 0.79 | 0.03 |
| 4.20 | 0.78 | −0.20 |
| 4.30 | 0.38 | −0.41 |
| 4.40 | −0.02 | −0.54 |
| 4.50 | −0.22 | −0.56 |
| 4.60 | −0.33 | −0.50 |
| 4.70 | −0.46 | −0.55 |
| 4.80 | −0.59 | −0.60 |
| 4.90 | −0.69 | −0.61 |
| 5.00 | −0.72 | −0.61 |
| 5.10 | −0.66 | −0.59 |
| 5.20 | −0.52 | −0.53 |
| 5.30 | −0.31 | −0.34 |
| 5.40 | −0.10 | −0.09 |
| 5.50 | 0.04 | 0.05 |
| 5.60 | 0.09 | 0.04 |
| 5.70 | 0.10 | 0.02 |
| 5.80 | 0.11 | 0.08 |
| 5.90 | 0.14 | 0.17 |
| 6.00 | 0.22 | 0.27 |
| 6.10 | 0.35 | 0.39 |
| 6.20 | 0.48 | 0.49 |
| 6.30 | 0.56 | 0.56 |
| 6.40 | 0.54 | 0.56 |
| 6.50 | 0.47 | 0.51 |
| 6.60 | 0.35 | 0.43 |
| 6.70 | 0.20 | 0.35 |
| 6.80 | 0.02 | 0.28 |
| 6.90 | −0.15 | 0.20 |
| 7.00 | −0.31 | 0.09 |
| 7.10 | −0.49 | −0.05 |
| 7.20 | −0.70 | −0.23 |
| 7.30 | −0.94 | −0.40 |
| 7.40 | −1.10 | −0.54 |
| 7.50 | −1.10 | −0.60 |
| 7.60 | −0.90 | −0.58 |
| 7.70 | −0.52 | −0.48 |
| 7.80 | −0.06 | −0.34 |
| 7.90 | 0.35 | −0.19 |
| 8.00 | 0.60 | −0.08 |

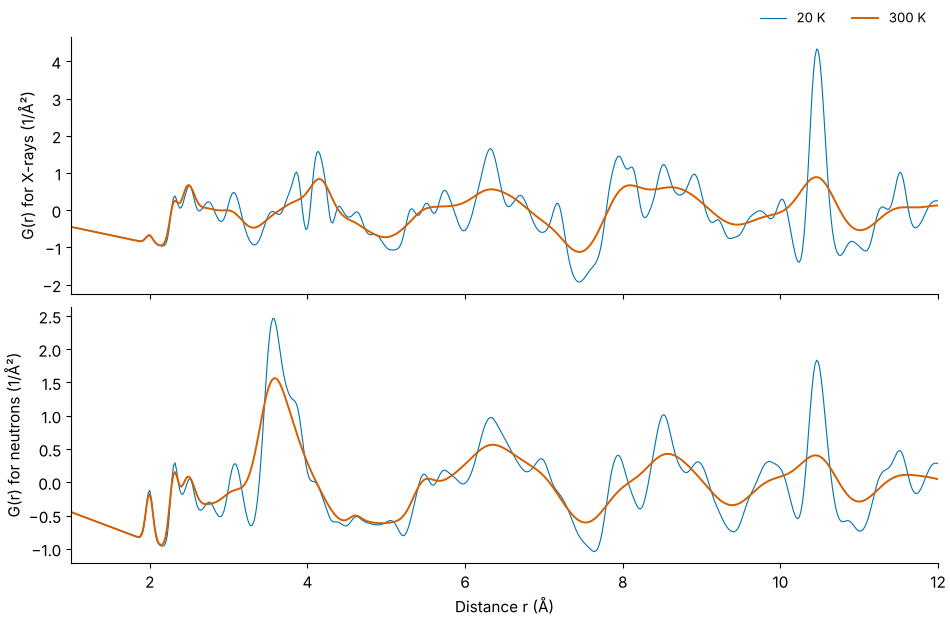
The reduced pair distribution function of S370 at 20 and 300 K, weighted for X-rays and for neutrons. The peaks' widths come from harmonic vibration alone, with no instrument's blur.

### Kinetic energies and isotopes

An atom's kinetic energy K is half of its share of every mode's energy, and its mean force constant is its mass times its mean square angular frequency. K exceeds the classical 3kT/2 by an amount that, when hot, goes as the force constant over the mass, so among one element's sites the stiffest draws the heavy isotopes most. Modes too soft to count elsewhere are given their classical energy here. For a nominal isotope one unit heavier than the element's mean mass m, whether or not it has one, ln β = (K/kT − 3/2)/(m + 1), to first order in the mass. For the first site below at 300 K that is (41.319/25.852 − 1.5)/(35.45 + 1) = 2.70×10⁻³. Between two phases at equilibrium the difference of their 1000 ln β is the vibrational part of the fractionation, per thousand. In the heaviest elements the nucleus's size matters more.

| Element | Atoms | Nearest neighbour (Å) | K at 20 K (meV) | K at 300 K | K at 600 K | Force constant (N/m) | 1000 ln β at 300 K | At 600 K |
| --- | --- | --- | --- | --- | --- | --- | --- | --- |
| Cl | 1 | 2.501 | 15.246 | 41.319 | 78.850 | 73 | 2.70 | 0.69 |
| Cl | 1 | 2.309 | 16.203 | 41.770 | 79.089 | 87 | 3.17 | 0.81 |
| Cl | 1 | 2.711 | 12.499 | 40.361 | 78.356 | 45 | 1.68 | 0.42 |
| Cl | 1 | 2.485 | 15.309 | 41.409 | 78.898 | 76 | 2.79 | 0.71 |
| Cl | 1 | 2.660 | 15.444 | 41.042 | 78.701 | 65 | 2.40 | 0.61 |
| Cl | 1 | 1.994 | 14.773 | 42.525 | 79.559 | 115 | 3.98 | 1.06 |
| Cl | 1 | 1.994 | 13.753 | 42.411 | 79.503 | 112 | 3.86 | 1.03 |
| Cl | 1 | 2.485 | 14.991 | 41.280 | 78.832 | 72 | 2.65 | 0.68 |
| Cl | 1 | 2.281 | 16.399 | 42.036 | 79.234 | 95 | 3.46 | 0.89 |
| Cl | 1 | 2.305 | 16.912 | 41.995 | 79.207 | 94 | 3.41 | 0.88 |
| Cl | 1 | 2.366 | 15.676 | 41.402 | 78.894 | 76 | 2.78 | 0.71 |
| Cl | 1 | 2.325 | 16.099 | 41.714 | 79.059 | 85 | 3.12 | 0.80 |
| Cl | 1 | 1.996 | 14.112 | 42.365 | 79.472 | 110 | 3.81 | 1.02 |
| Cl | 1 | 1.996 | 15.153 | 42.577 | 79.582 | 117 | 4.03 | 1.08 |
| Cl | 1 | 2.387 | 15.947 | 41.452 | 78.917 | 77 | 2.84 | 0.72 |
| Cl | 1 | 2.447 | 15.191 | 41.459 | 78.927 | 78 | 2.85 | 0.73 |
| Cl | 1 | 2.556 | 12.598 | 40.430 | 78.392 | 47 | 1.75 | 0.44 |
| Cl | 1 | 2.566 | 14.226 | 40.966 | 78.667 | 63 | 2.32 | 0.59 |
| Cl | 1 | 2.558 | 15.256 | 41.193 | 78.782 | 69 | 2.56 | 0.65 |
| Cl | 1 | 1.998 | 14.055 | 42.425 | 79.509 | 113 | 3.87 | 1.04 |
| Cl | 1 | 1.998 | 14.175 | 42.468 | 79.532 | 114 | 3.92 | 1.05 |
| Cl | 1 | 2.721 | 13.503 | 40.652 | 78.504 | 53 | 1.99 | 0.50 |
| Cl | 1 | 2.625 | 15.533 | 41.154 | 78.760 | 68 | 2.52 | 0.64 |
| Cl | 1 | 2.529 | 13.925 | 40.965 | 78.669 | 63 | 2.32 | 0.59 |
| Cl | 1 | 2.644 | 14.700 | 40.949 | 78.655 | 62 | 2.30 | 0.58 |
| Cl | 1 | 2.529 | 14.651 | 41.077 | 78.725 | 66 | 2.44 | 0.62 |
| Cl | 1 | 2.556 | 12.478 | 40.445 | 78.400 | 48 | 1.77 | 0.45 |
| Cl | 1 | 2.427 | 14.659 | 41.446 | 78.924 | 78 | 2.83 | 0.73 |
| Hg | 1 | 2.309 | 6.828 | 39.685 | 78.023 | 150 | 0.17 | 0.04 |
| Hg | 1 | 2.366 | 6.405 | 39.504 | 77.927 | 119 | 0.14 | 0.04 |
| Hg | 1 | 2.281 | 7.032 | 39.758 | 78.062 | 163 | 0.19 | 0.05 |
| Bi | 1 | 2.485 | 7.776 | 39.624 | 77.985 | 143 | 0.16 | 0.04 |
| Bi | 1 | 2.485 | 7.802 | 39.647 | 77.998 | 147 | 0.16 | 0.04 |
| Bi | 1 | 2.558 | 7.634 | 39.543 | 77.943 | 129 | 0.14 | 0.04 |
| Bi | 1 | 2.447 | 7.659 | 39.612 | 77.980 | 141 | 0.15 | 0.04 |
| Bi | 1 | 2.427 | 7.962 | 39.724 | 78.037 | 161 | 0.17 | 0.04 |

## Limits

As a test, six supercells were drawn from the harmonic phonons' own distribution of displacements, with zero-point motion. This is the rms force that the harmonic constants miss in them, as a share of the whole, at the first of 100, 300 and 600 K where it passes 40%. The test's supercell is smaller than the phonons', and has harmonic constants of its own. A large share need not shift an element's mean frequency much.

| T (K) | All atoms of S370 | Cl | Hg | Bi |
| --- | --- | --- | --- | --- |
| 300 | 57% | 61% | 42% | 43% |

The motion is harmonic, so the peaks are symmetric. These values have no error bar of their own. With the force constants interpolated between the supercell's own wave vectors, S370 has imaginary modes down to 0.18i THz, which are left out of any sum that meets them. At q = (1/5, 1/10, 1/10) in the conventional cell's reciprocal axes, interpolation gives 0.18i THz, and a supercell that holds that wave vector gives 0.17 THz. So that mode is an artefact of the interpolation. The potential has no spins, so magnetic order, its heat capacity and its coupling to the lattice are left out. In S370 57% of the rms force at 300 K isn't harmonic, so its values at that temperature and above are rough. No separate long-range electric term is added to the phonons, so the splitting of longitudinal from transverse optical modes is missing at Γ and rough near it. The Bi–Cl shell has no clear end, as the next distance after 3.214 Å is 3.422 Å. Neutrons are strongly absorbed by natural Hg, and that absorption is left out.
